# The statistical mechanics of Li5H2NO2

The nominal charges in Li5H2NO2 are Li +1, H +1, N -3 and O -2. This works out the orderings within each of its polymorphs, which polymorph is lowest at each temperature, and whether it would split into other compounds. These energies come from a learned interatomic potential, not from DFT, and are for static structures at zero pressure. Heights are in meV per atom above the lowest state that the search found. A structure is given by its space group, its conventional cell in Å and degrees, and one atom of each site, with its Wyckoff position and fractional coordinates. Wave vectors and meshes refer to the primitive cell that was calculated, which isn't always the one printed. An atom's neighbours are those within 1.2 times the distance of its nearest, with each distance scaled by the two atoms' covalent radii, and any within the sum of those radii.

## Exchanges

The energy in eV to exchange two atoms and relax, from the cheapest to the dearest exchange tried:
In S1, in a cell of 40 atoms: H with Li, 0.51 to 1.83; N with O, 2.59 to 4.11.
In S2, in a cell of 40 atoms: H with Li, 0.34 to 1.83; N with O, 2.59 to 4.10.
In S3, in a cell of 40 atoms: H with Li, 0.34 to 1.71; N with O, 2.59 to 4.11.
In S4, in a cell of 40 atoms: H with Li, 0.34 to 1.53; N with O, 2.59 to 4.11.
In S5, in a cell of 40 atoms: H with Li, 0.37 to 1.59; N with O, 2.57 to 4.09.
In S6, in a cell of 40 atoms: H with Li, 0.41 to 1.80; N with O, 2.58 to 4.11.
In S7, in a cell of 40 atoms: H with Li, 0.64 to 1.69; N with O, 2.65 to 4.11.
In S8, in a cell of 40 atoms: H with Li, 0.45 to 1.94; N with O, 2.67 to 4.12.
In S9, in a cell of 40 atoms: H with Li, 0.61 to 1.62; N with O, 2.67 to 4.36.
In S10, in a cell of 40 atoms: H with Li, 0.45 to 1.94; N with O, 2.67 to 3.53.
In S11, in a cell of 40 atoms: H with Li, 0.43 to 1.62; N with O, 2.65 to 3.41.
In S12, in a cell of 40 atoms: H with Li, 0.31 to 1.94; N with O, 2.55 to 4.08.

## Competing phases

92 phases of these elements were relaxed in the same potential. They are known or predicted structures, some with an element swapped. The lowest mixture of them with the composition Li5H2NO2, by shares of the atoms, with formation energies in eV per atom:
0.6000 of Li2O (Fm-3m), -2.0705
0.4000 of LiH2N (I-4), -0.5234
The mixture's formation energy is -1.4517 and that of the lowest state of Li5H2NO2 is -1.4315 eV per atom, so the crystal lies 20.2 meV/atom above the mixture at 0 K, without zero-point energy. At 0 K in this potential, Li5H2NO2 is unstable against decomposition into Li2O and LiH2N. A competing phase that the list lacks would raise that height.

Other phases, with the space group that each started in, its formation energy in eV per atom and its height in meV per atom above that mixture's plane, which isn't unique, as the mixture has fewer phases than elements:
LiH (Fm-3m) -0.470, 0
Li2HN (Pnma) -0.554, 0
LiH2N (Fddd) -0.522, +2
Li15H9N8 (Pc) -0.545, +5
Li2HN (Ima2) -0.548, +6
Li2HN (Imma) -0.548, +6
Li7H5N4 (Pna21) -0.540, +7
LiH2N (P-421m) -0.502, +21
Li3H3N2 (Pm) -0.517, +21
Li6H4O (Cmcm) -0.848, +58
Li4HN (I41/a) -0.447, +100
Li6H5 (C2/m) -0.364, +111
Li3H2 (R-3m) -0.335, +147
Li3N (P6/mmm) -0.435, +150
Li3N (P63/mmc) -0.434, +151
Li7HN2 (R-3m) -0.406, +156
LiH8N3 (C2221) -0.343, +160
H3N (P213) -0.287, +205
H3N (P213) -0.287, +206
LiH12N4 (I-43d) -0.289, +206
H3N (P212121) -0.284, +208
Li2H (Pmmn) -0.255, +236
Li3H (P63/mcm) -0.189, +311
LiOH (P42/mbc) -1.717, +313
LiOH (Aem2) -1.714, +315
LiOH (P4/nmm) -1.714, +315
LiOH (C2/m) -1.691, +339
Li4H (R-3m) -0.138, +368
LiN (Immm) -0.254, +384
H8N2O (Pc) -0.498, +403
H2 (Cmce) 0.000, +408
H2 (I4/mmm) 0.001, +409
H2 (P63/mmc) 0.003, +411
H2 (I4/mmm) 0.003, +412
H8N2O (Pnma) -0.466, +435
Li8H (P-3m1) -0.069, +448
H5NO (Pbca) -0.638, +496
H5NO (P212121) -0.637, +497
Li (P63/mmc) 0.000, +531
Li (R-3m) 0.000, +531
Li (Fm-3m) 0.001, +532
Li (Im-3m) 0.002, +533
LiN2 (P63/mmc) -0.101, +573
LiN2 (P63/mmc) -0.099, +575
LiH3O2 (C2/m) -1.418, +591
LiH3O2 (P-1) -1.418, +591
LiH3O2 (P21/c) -1.398, +611
LiN3 (C2/m) 0.018, +711
LiN3 (R-3m) 0.022, +715
N2 (Pa-3) 0.000, +746
N2 (P42/mnm) 0.000, +746
N2 (P213) 0.000, +746
N2 (R-3c) 0.002, +748
H2O (Cmc21) -1.089, +899
H2O (P63cm) -1.089, +900
H2O (R-3) -1.087, +901
H2O (P41212) -1.086, +902
LiO (P63/mmc) -1.613, +1227
LiO (P-62m) -1.602, +1238
LiO (Immm) -1.568, +1272
LiO (Cmce) -1.562, +1278
LiH6NO6 (Cmcm) -1.061, +1412
LiH2NO3 (P21/c) -1.032, +1474
H7NO6 (P212121) -0.860, +1604
H7NO6 (P21) -0.851, +1614
H7NO6 (P212121) -0.847, +1617
H5NO5 (P21/c) -0.792, +1802
H3NO4 (Pna21) -0.679, +2142
H3NO4 (Pna21) -0.659, +2162
LiNO3 (R-3c) -0.996, +2349
LiO2 (Pbca) -0.955, +2655
LiO2 (Pnnm) -0.954, +2656
LiO2 (Pa-3) -0.933, +2677
HNO3 (P21) -0.407, +2914
HNO3 (P21/c) -0.407, +2914
LiO3 (Imm2) -0.619, +3375
NO2 (Im-3) -0.049, +3632
NO2 (P21/c) -0.046, +3636
NO2 (Im-3) -0.014, +3667
N2O5 (P63/mmc) -0.056, +3835
NO4 (Pna21) 0.055, +4324
LiO8 (Cm) -0.211, +4426
O2 (C2/m) 0.000, +5149
O2 (P41212) 0.000, +5150
O2 (C2/m) 0.000, +5150

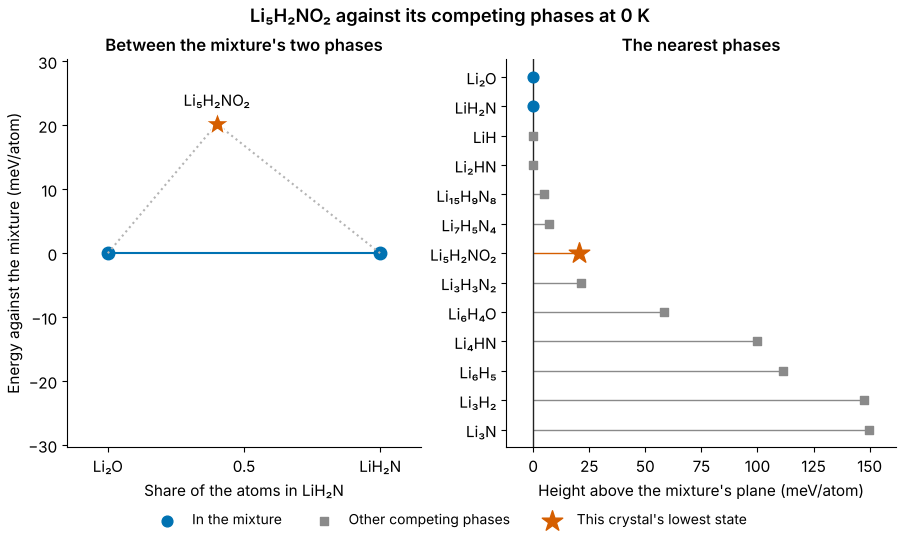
At 0 K the lowest state of Li5H2NO2 lies 20.2 meV/atom above the lowest mixture of the competing phases that were tried, which by shares of the atoms is 60% Li2O and 40% LiH2N. On the right, the lowest form of each nearby phase is set against a plane through the mixture's energies. With fewer phases than elements that plane isn't unique, so the other phases' heights depend on its choice.

## The polymorphs against temperature

A polymorph is one ordered structure, or one framework with all its orderings, and states of nearly the same structure count as one. Its free energy is its static energy, with the free energy of its own orderings if it has any, plus harmonic vibrations, which for a framework are interpolated between those of up to three orderings. The symmetry copies of a framework's lowest ordering don't count as entropy in it. Polymorphs don't mix: at each temperature the crystal takes the one of lowest free energy. The harmonic estimate flatters floppy frameworks, above all when hot, and knows nothing of melting. Orderings are worked out for only a few frameworks at most, so any other polymorph has no entropy of mixing, and its free energy is an upper bound.

The polymorphs in order of free energy at 300 K, with the space group (at a tolerance of its own, so it can differ from the other tables') and the volume in Å³/atom of the lowest state, and the energy in meV per atom above the products: static, and then the free energy at 100, 300, 600 and 900 K:
S1, C2/c, 7.85: +20.2; +20.9, +21.4, +22.2, +54.5
S27, P1, 7.75: +21.9; +21.9, +21.8, +21.4, +52.4
S26, P1, 7.74: +21.8; +21.9, +21.8, +21.5, +52.6
S5, P-1, 7.95: +20.8; +21.7, +22.2, +23.2, +55.7
S30, P1, 7.80: +22.8; +22.5, +22.4, +21.9, +52.8
S12, P-1, 8.01: +21.2; +22.0, +22.5, +23.4, +55.8
S20, P-1, 8.03: +21.1; +22.1, +22.6, +23.5, +55.9 (its lowest state is S8)
S43, P-1, 7.87: +23.6; +23.4, +23.1, +22.5, +53.2 (its lowest state is S42)
S39, P-1, 7.92: +23.3; +23.2, +23.1, +22.9, +53.9
S36, P-1, 7.89: +23.2; +23.4, +23.4, +23.3, +54.6
S37, P-1, 7.90: +23.2; +23.4, +23.5, +23.5, +55.0
S29, P1, 7.68: +22.7; +23.3, +23.5, +23.8, +55.6
S32, P-1, 7.92: +23.2; +23.4, +23.6, +23.7, +55.3
S44, P-1, 7.70: +23.6; +23.7, +23.6, +23.3, +54.4
S25, P21, 7.66: +21.8; +22.9, +23.6, +24.8, +57.5
S54, P1, 7.90: +24.7; +24.2, +24.0, +23.4, +54.1
S53, P1, 7.77: +24.7; +24.6, +24.4, +23.9, +54.9
S63, P1, 7.85: +26.3; +25.5, +24.9, +23.7, +53.8
S69, P1, 7.81: +26.9; +26.4, +25.7, +24.5, +54.6
S92, C2, 7.60: +32.7; +34.1, +34.6, +35.6, +68.1
S250, P-1, 8.88: +48.9; +49.0, +48.6, +47.7, +78.3 (vibrations borrowed from the most alike state)
S437, P-1, 8.13: +57.0; +56.3, +55.3, +53.4, +82.9 (vibrations borrowed from the most alike state)

Would Li5H2NO2 split into other compounds? At each temperature in K, its lowest polymorph, that polymorph's free energy in meV per atom above the products', so that it splits where this is positive, and the reaction:
0 (static): S1, +20.2; Li5H2NO2 → 2 Li2O + LiH2N
100: S1, +20.9; Li5H2NO2 → 2 Li2O + LiH2N
200: S1, +21.2; Li5H2NO2 → 2 Li2O + LiH2N
300: S1, +21.4; Li5H2NO2 → 2 Li2O + LiH2N
450: S27, +21.6; Li5H2NO2 → 2 Li2O + LiH2N
600: S27, +21.4; Li5H2NO2 → 2 Li2O + LiH2N
750: S27, +33.6; 4 Li5H2NO2 → 8 Li2O + 2 Li2HN + 3 H2 (gas) + N2 (gas)
900: S27, +52.4; 4 Li5H2NO2 → 8 Li2O + 2 Li2HN + 3 H2 (gas) + N2 (gas)

In this potential, at 100, 200, 300, 450 and 600 K Li5H2NO2 is unstable, and would split into Li2O and LiH2N; at 750 and 900 K it is unstable, and would split into Li2HN, Li2O, H2 gas and N2 gas. The products are the lowest mixture of the competing phases at each temperature, as ordered harmonic solids or ideal gases at 1 bar. There are no liquids, so a temperature at which a gas appears is rough. They form no solid solutions, which flatters a hot crystal. Nothing here says how fast it would split.

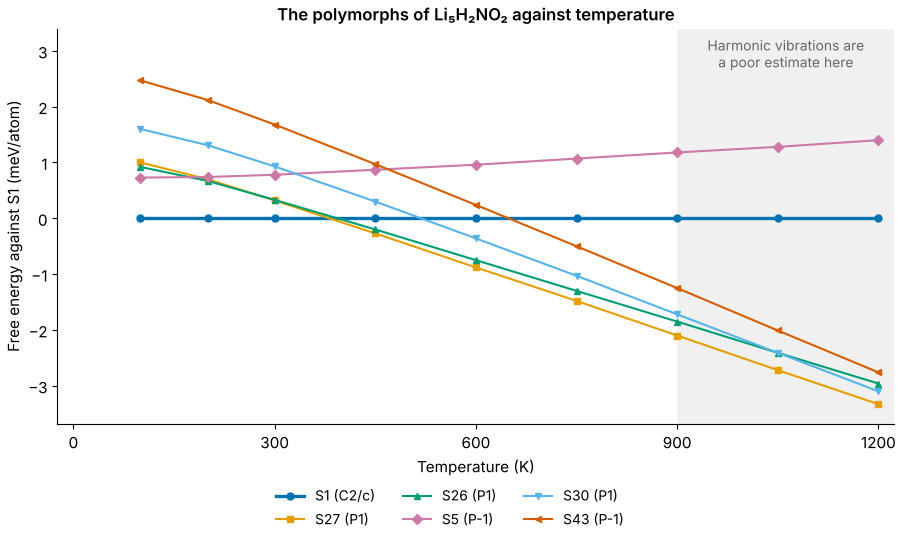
The free energies of the 6 polymorphs that come nearest to the lowest at some temperature up to 900 K, each with harmonic vibrations and any orderings of its own. The lowest is S1 from 100 to 300 K and S27 from 450 to 900 K. The next is S27 at 300 K, 0.3 meV/atom higher, and S26 at 900 K, 0.2 meV/atom higher.

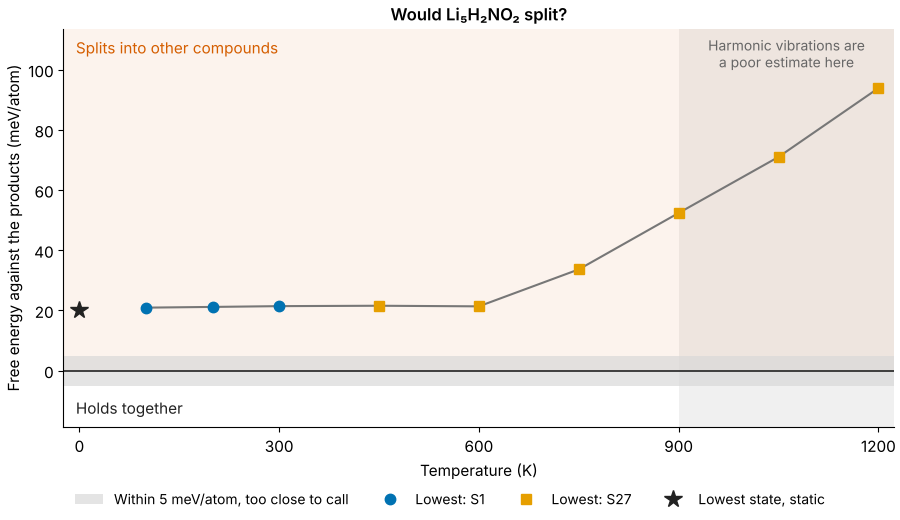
The free energy of the lowest polymorph against the lowest products at each temperature, in the learned potential with harmonic vibrations on both sides. It lies at +21.4 meV/atom at 300 K and +52.4 at 900 K. The products are Li2O and LiH2N at 300 K, and Li2HN, Li2O, H2 gas and N2 gas at 900 K. By 1200 K they are Li2O, Li3N, H2 gas and N2 gas. They form no solid solutions, and nothing is allowed to melt.
